# The search for the structures of Be6Si2SeCl24

The nominal charges in Be6Si2SeCl24 are Be +2, Si +4, Se +4 and Cl -1. A search relaxed 27644 starts, in cells of up to 33 atoms, and found 2579 distinct states, numbered from the lowest. These energies come from a learned interatomic potential, not from DFT, and are for static structures at zero pressure. They are in meV per atom above the lowest state. A structure is given by its space group, its conventional cell in Å and degrees, and one atom of each site, with its Wyckoff position and fractional coordinates. Wave vectors and meshes refer to the primitive cell that was calculated, which isn't always the one printed. An atom's neighbours are those within 1.2 times the distance of its nearest, with each distance scaled by the two atoms' covalent radii, and any within the sum of those radii.

## The course of the search

Of the states, 12 lie within 5 meV/atom of the lowest, 152 within 10, 632 within 25, 1127 within 50 and 1837 within 100. After the first search, 3 more lineages each began from starts of their own, and then all were merged. Before the merger the first search ended at 0.0 meV/atom, and the others at +4.8, 0.0 and +5.9. No start reached the lowest state directly: it came from changing or reordering another. Within 50 meV/atom of it, starts reached 1127 states, 791 of them only once and 81 twice. By the Chao1 estimate about 3810 more in that range were missed.

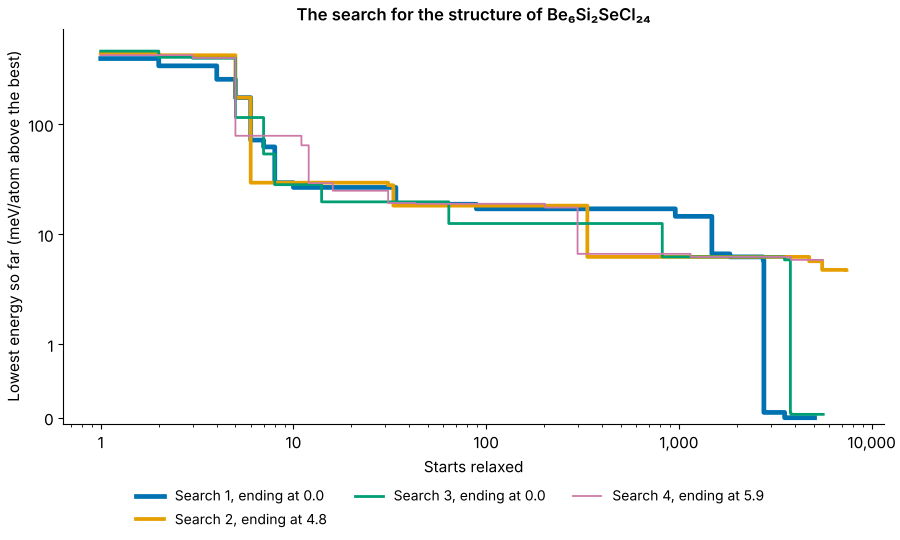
The lowest energy against the number of starts in 4 independent searches, which ended at 0.0, 4.8, 0.0 and 5.9 meV/atom above the lowest state. They were then merged, and 3,960 more starts, not shown, found nothing lower. The energy axis is linear up to 1 meV/atom and logarithmic above.

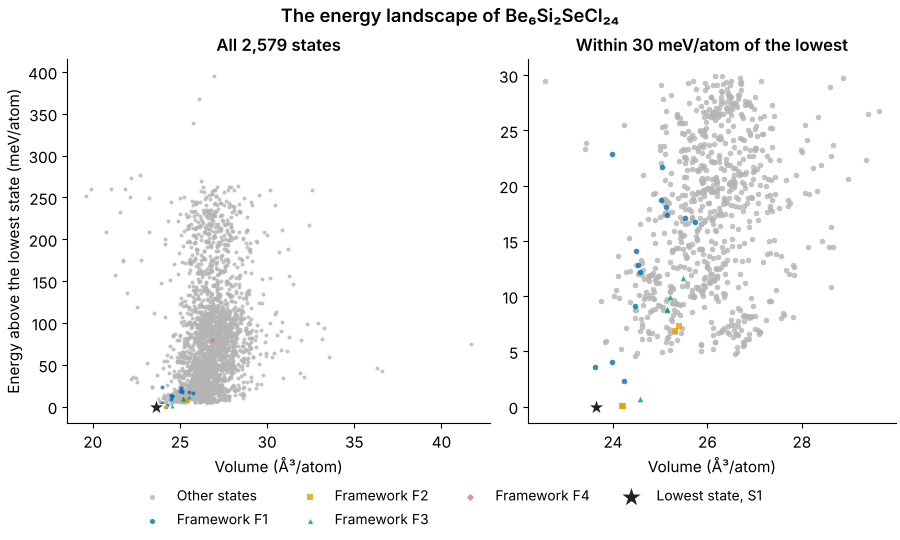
The energy and volume of the 2,579 states that the search relaxed fully, of which 760 lie within 30 meV/atom of the lowest. The lowest, S1, has space group P1 and 23.64 Å³/atom. Only the lower starts were followed to the end, so high states are under-counted. A framework's colour marks any state that loosely matches its geometry, in a cell of any size.

## The low-lying structures

S1, with 33 atoms in the cell that was calculated:
P1; a 6.000, b 11.793, c 11.940, α 73.0, β 76.9, γ 79.3
Be 0.250 0.961 0.051
Be 0.728 0.439 0.564
Be 0.561 0.610 0.393
Be 0.726 0.114 0.013
Be 0.917 0.260 0.723
Be 0.403 0.780 0.222
Si 0.220 0.470 0.038
Si 0.878 0.800 0.706
Se 0.269 0.130 0.341
Cl 0.959 0.966 0.993
Cl 0.774 0.458 0.383
Cl 0.063 0.325 0.137
Cl 0.418 0.103 0.967
Cl 0.007 0.617 0.063
Cl 0.688 0.126 0.178
Cl 0.516 0.464 0.092
Cl 0.184 0.932 0.235
Cl 0.273 0.629 0.324
Cl 0.130 0.128 0.691
Cl 0.429 0.985 0.460
Cl 0.689 0.762 0.290
Cl 0.924 0.132 0.440
Cl 0.937 0.799 0.533
Cl 0.364 0.273 0.386
Cl 0.507 0.593 0.568
Cl 0.607 0.288 0.661
Cl 0.453 0.803 0.046
Cl 0.736 0.653 0.806
Cl 0.017 0.428 0.624
Cl 0.659 0.947 0.727
Cl 0.280 0.466 0.867
Cl 0.179 0.801 0.753
Cl 0.838 0.265 0.899
Be has 4 Cl at 1.90–2.10 Å; Si has 4 Cl at 2.00–2.03 Å; Se has 3 Cl at 2.11–2.14 Å.
Volume 23.64 Å³/atom. Energy 0.0 meV/atom.
By those neighbours, the Be polyhedra share corners and edges with one another and form sheets; no two Si share an anion; no two Se share an anion. All the bonds between cations and anions together form isolated groups and sheets.

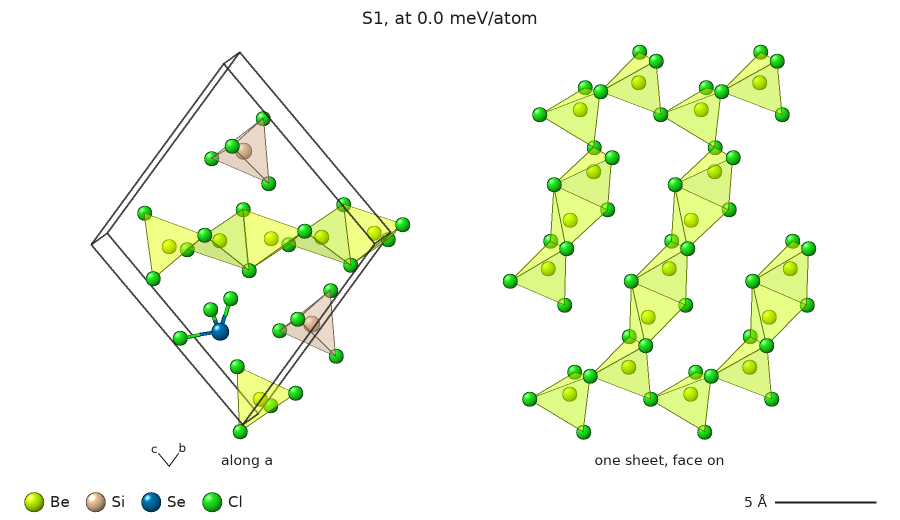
S1, at 0.0 meV/atom, seen along a (left) and as one sheet, face on (right), with its conventional cell outlined. Polyhedra are drawn round Be and Si.

S2, with 33 atoms in the cell that was calculated:
P1; a 6.112, b 9.617, c 14.166, α 77.1, β 87.7, γ 79.9
Be 0.418 0.502 0.885
Be 0.250 0.503 0.720
Be 0.082 0.497 0.553
Be 0.918 0.494 0.386
Be 0.755 0.494 0.219
Be 0.588 0.496 0.052
Si 0.072 0.997 0.037
Si 0.408 0.993 0.371
Se 0.471 0.037 0.681
Cl 0.536 0.657 0.933
Cl 0.472 0.340 0.005
Cl 0.098 0.551 0.840
Cl 0.569 0.454 0.764
Cl 0.191 0.916 0.757
Cl 0.898 0.044 0.153
Cl 0.677 0.839 0.668
Cl 0.016 0.170 0.925
Cl 0.190 0.658 0.597
Cl 0.133 0.341 0.677
Cl 0.765 0.549 0.505
Cl 0.235 0.440 0.435
Cl 0.314 0.822 0.335
Cl 0.723 0.175 0.594
Cl 0.220 0.039 0.485
Cl 0.589 0.059 0.816
Cl 0.871 0.653 0.265
Cl 0.804 0.336 0.341
Cl 0.436 0.547 0.173
Cl 0.906 0.443 0.099
Cl 0.971 0.826 0.003
Cl 0.357 0.167 0.260
Cl 0.398 0.949 0.068
Cl 0.731 0.947 0.407
Be has 4 Cl at 2.01–2.04 Å; Si has 4 Cl at 2.01–2.03 Å; Se has 4 Cl at 2.13–2.34 Å.
Volume 24.21 Å³/atom. Energy 0.0 meV/atom.
By those neighbours, the Be polyhedra share edges with one another and form chains; no two Si share an anion; no two Se share an anion. All the bonds between cations and anions together form isolated groups and chains.

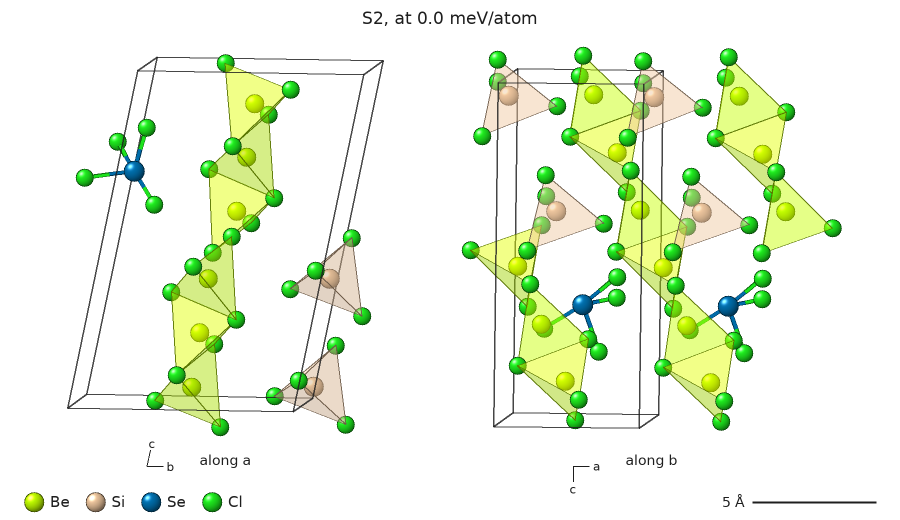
S2, at 0.0 meV/atom, seen along a (left) and along b (right), with its conventional cell outlined. Polyhedra are drawn round Be and Si.

S3, with 33 atoms in the cell that was calculated:
P1; a 6.110, b 11.682, c 12.121, α 73.0, β 76.8, γ 79.2
Be 0.233 0.939 0.060
Be 0.734 0.439 0.560
Be 0.565 0.608 0.394
Be 0.063 0.104 0.894
Be 0.897 0.272 0.727
Be 0.399 0.775 0.229
Si 0.218 0.456 0.045
Si 0.552 0.124 0.379
Se 0.642 0.786 0.677
Cl 0.945 0.951 0.999
Cl 0.787 0.458 0.386
Cl 0.077 0.308 0.144
Cl 0.350 0.093 0.955
Cl 0.003 0.603 0.068
Cl 0.616 0.119 0.210
Cl 0.513 0.456 0.091
Cl 0.178 0.926 0.234
Cl 0.284 0.619 0.330
Cl 0.111 0.119 0.720
Cl 0.394 0.980 0.479
Cl 0.679 0.764 0.296
Cl 0.344 0.275 0.400
Cl 0.986 0.781 0.544
Cl 0.844 0.119 0.431
Cl 0.508 0.588 0.571
Cl 0.613 0.285 0.662
Cl 0.455 0.789 0.055
Cl 0.774 0.638 0.805
Cl 0.016 0.426 0.625
Cl 0.281 0.791 0.793
Cl 0.276 0.453 0.875
Cl 0.716 0.932 0.729
Cl 0.844 0.256 0.901
Be has 4 Cl at 2.01–2.04 Å; Si has 4 Cl at 2.01–2.02 Å; Se has 4 Cl at 2.13–2.34 Å.
Volume 24.20 Å³/atom. Energy +0.1 meV/atom.
By those neighbours, the Be polyhedra share edges with one another and form chains; no two Si share an anion; no two Se share an anion. All the bonds between cations and anions together form isolated groups and chains.

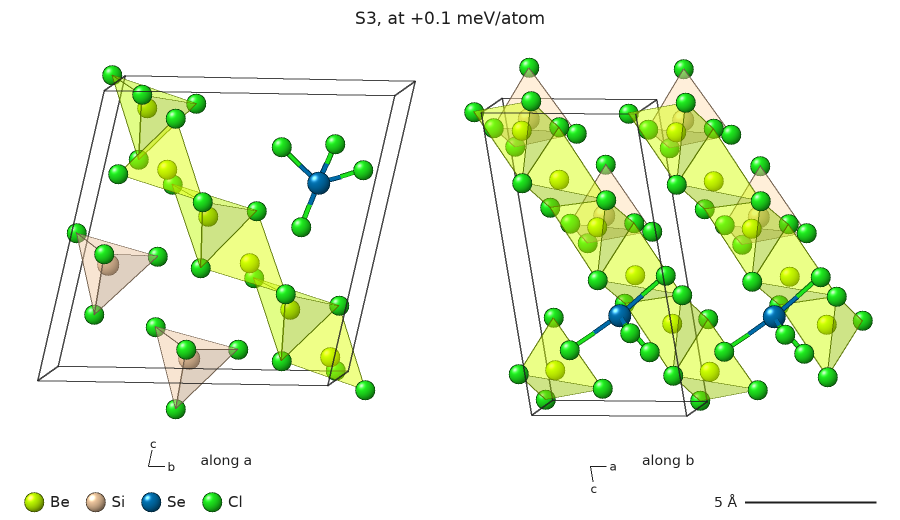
S3, at +0.1 meV/atom, seen along a (left) and along b (right), with its conventional cell outlined. Polyhedra are drawn round Be and Si.

S4, with 33 atoms in the cell that was calculated:
P1; a 6.264, b 9.518, c 14.158, α 78.6, β 88.1, γ 78.5
Be 0.422 0.470 0.898
Be 0.260 0.483 0.724
Be 0.093 0.481 0.557
Be 0.922 0.488 0.390
Be 0.747 0.511 0.221
Be 0.588 0.657 0.061
Si 0.741 0.987 0.701
Si 0.398 0.998 0.369
Se 0.820 0.052 0.002
Cl 0.494 0.658 0.926
Cl 0.467 0.305 0.005
Cl 0.105 0.531 0.843
Cl 0.571 0.434 0.770
Cl 0.646 0.815 0.665
Cl 0.905 0.061 0.144
Cl 0.060 0.938 0.735
Cl 0.007 0.203 0.926
Cl 0.198 0.642 0.604
Cl 0.157 0.321 0.675
Cl 0.777 0.524 0.515
Cl 0.238 0.436 0.433
Cl 0.301 0.825 0.334
Cl 0.686 0.161 0.592
Cl 0.222 0.052 0.483
Cl 0.564 0.036 0.817
Cl 0.849 0.662 0.283
Cl 0.822 0.336 0.328
Cl 0.432 0.556 0.178
Cl 0.890 0.523 0.090
Cl 0.549 0.863 0.078
Cl 0.350 0.166 0.255
Cl 0.046 0.860 0.984
Cl 0.717 0.949 0.404
Be has 4 Cl at 1.94–2.08 Å; Si has 4 Cl at 2.01–2.03 Å; Se has 3 Cl at 2.12–2.14 Å.
Volume 24.57 Å³/atom. Energy +0.7 meV/atom.
By those neighbours, the Be polyhedra share corners and edges with one another and form chains; no two Si share an anion; no two Se share an anion. All the bonds between cations and anions together form isolated groups and chains.

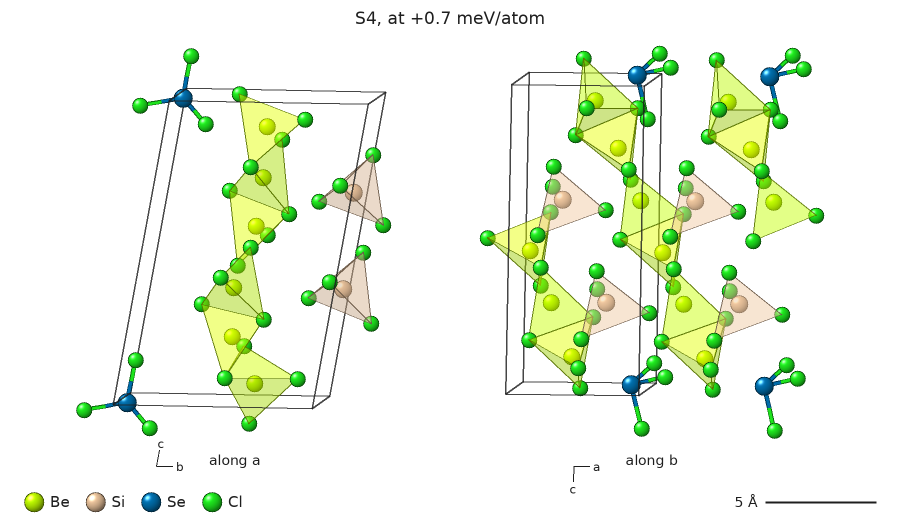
S4, at +0.7 meV/atom, seen along a (left) and along b (right), with its conventional cell outlined. Polyhedra are drawn round Be and Si.

S5, with 33 atoms in the cell that was calculated:
P1; a 6.011, b 11.541, c 12.241, α 75.3, β 79.8, γ 79.4
Be 0.600 0.005 0.046
Be 0.731 0.438 0.558
Be 0.560 0.610 0.397
Be 0.090 0.111 0.890
Be 0.917 0.276 0.721
Be 0.394 0.802 0.249
Si 0.234 0.458 0.048
Si 0.886 0.786 0.721
Se 0.270 0.110 0.349
Cl 0.936 0.968 0.971
Cl 0.778 0.455 0.387
Cl 0.081 0.312 0.134
Cl 0.393 0.123 0.935
Cl 0.026 0.609 0.074
Cl 0.627 0.078 0.172
Cl 0.533 0.449 0.104
Cl 0.142 0.926 0.291
Cl 0.290 0.634 0.314
Cl 0.139 0.123 0.716
Cl 0.450 0.981 0.472
Cl 0.685 0.765 0.324
Cl 0.941 0.129 0.452
Cl 0.934 0.773 0.557
Cl 0.384 0.266 0.380
Cl 0.497 0.586 0.569
Cl 0.626 0.283 0.654
Cl 0.491 0.840 0.079
Cl 0.744 0.644 0.822
Cl 0.024 0.429 0.621
Cl 0.673 0.940 0.734
Cl 0.293 0.459 0.881
Cl 0.189 0.789 0.767
Cl 0.875 0.270 0.889
Be has 4 Cl at 1.98–2.08 Å; Si has 4 Cl at 2.01–2.03 Å; Se has 3 Cl at 2.12–2.18 Å.
Volume 24.23 Å³/atom. Energy +2.3 meV/atom.
By those neighbours, the Be polyhedra share corners and edges with one another and form sheets; no two Si share an anion; no two Se share an anion. All the bonds between cations and anions together form isolated groups and sheets.

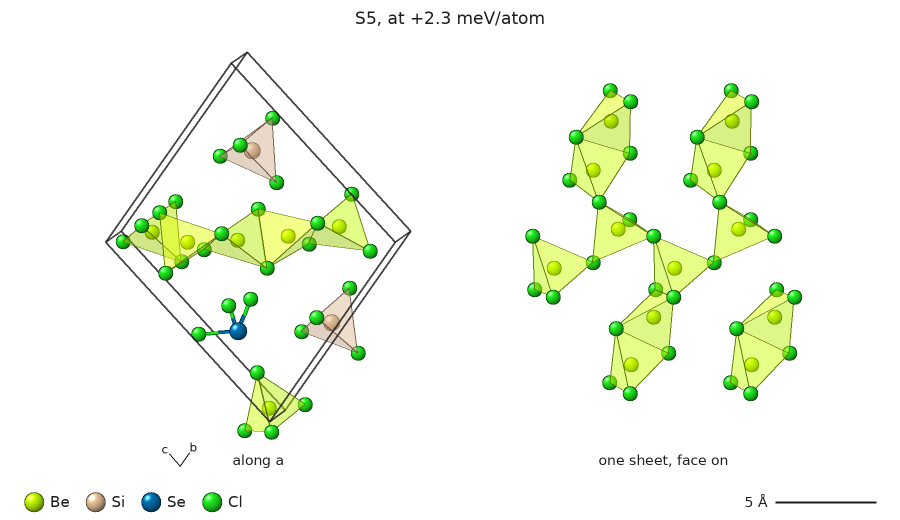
S5, at +2.3 meV/atom, seen along a (left) and as one sheet, face on (right), with its conventional cell outlined. Polyhedra are drawn round Be and Si.

S6, with 33 atoms in the cell that was calculated:
P1; a 6.010, b 9.655, c 14.074, α 76.0, β 88.3, γ 79.6
Be 0.415 0.496 0.888
Be 0.248 0.497 0.718
Be 0.095 0.482 0.544
Be 0.648 0.365 0.468
Be 0.746 0.506 0.227
Be 0.580 0.487 0.060
Si 0.064 0.991 0.034
Si 0.402 0.980 0.367
Se 0.437 0.029 0.678
Cl 0.529 0.651 0.933
Cl 0.463 0.333 0.007
Cl 0.090 0.550 0.835
Cl 0.571 0.450 0.765
Cl 0.168 0.921 0.748
Cl 0.885 0.041 0.147
Cl 0.661 0.839 0.662
Cl 0.011 0.167 0.918
Cl 0.180 0.650 0.592
Cl 0.142 0.329 0.677
Cl 0.767 0.533 0.505
Cl 0.303 0.422 0.442
Cl 0.292 0.813 0.335
Cl 0.736 0.188 0.577
Cl 0.218 0.030 0.483
Cl 0.580 0.054 0.808
Cl 0.846 0.669 0.252
Cl 0.787 0.324 0.344
Cl 0.415 0.540 0.174
Cl 0.899 0.433 0.108
Cl 0.960 0.826 0.994
Cl 0.346 0.157 0.255
Cl 0.396 0.939 0.067
Cl 0.730 0.930 0.405
Be has 4 Cl at 1.89–2.10 Å; Si has 4 Cl at 2.00–2.05 Å; Se has 3 Cl at 2.12–2.16 Å.
Volume 23.62 Å³/atom. Energy +3.6 meV/atom.
By those neighbours, the Be polyhedra share corners and edges with one another and form sheets; no two Si share an anion; no two Se share an anion. All the bonds between cations and anions together form isolated groups and sheets.

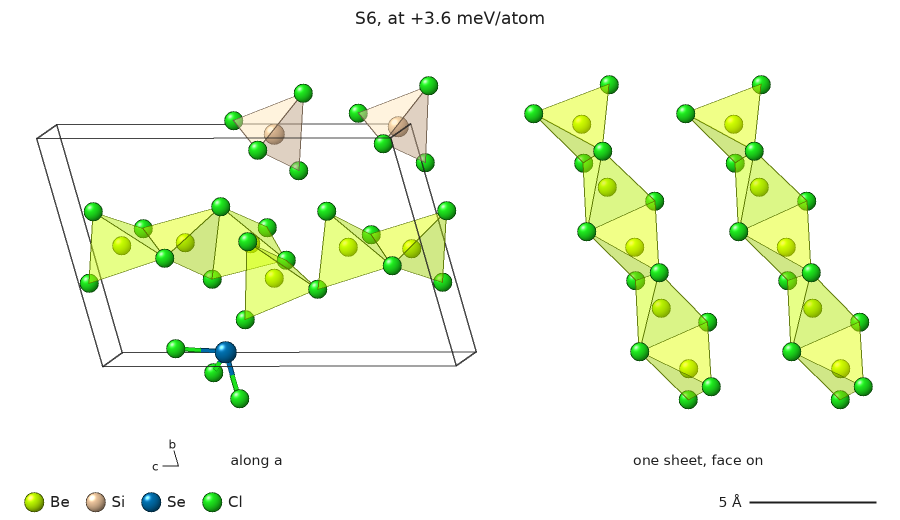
S6, at +3.6 meV/atom, seen along a (left) and as one sheet, face on (right), with its conventional cell outlined. Polyhedra are drawn round Be and Si.

S7, with 33 atoms in the cell that was calculated:
P1; a 5.981, b 11.949, c 12.006, α 102.7, β 102.1, γ 101.4
Be 0.326 0.053 0.041
Be 0.286 0.560 0.565
Be 0.950 0.393 0.395
Be 0.760 0.007 0.885
Be 0.645 0.713 0.740
Be 0.633 0.225 0.223
Si 0.281 0.034 0.526
Si 0.402 0.704 0.203
Se 0.590 0.331 0.867
Cl 0.984 0.990 0.033
Cl 0.154 0.381 0.546
Cl 0.205 0.132 0.668
Cl 0.416 0.969 0.900
Cl 0.087 0.056 0.378
Cl 0.870 0.168 0.868
Cl 0.625 0.089 0.536
Cl 0.420 0.236 0.071
Cl 0.598 0.328 0.372
Cl 0.827 0.675 0.869
Cl 0.858 0.445 0.014
Cl 0.981 0.289 0.243
Cl 0.340 0.437 0.866
Cl 0.399 0.532 0.194
Cl 0.725 0.374 0.729
Cl 0.062 0.567 0.414
Cl 0.278 0.666 0.716
Cl 0.529 0.049 0.199
Cl 0.626 0.805 0.357
Cl 0.630 0.607 0.572
Cl 0.504 0.744 0.065
Cl 0.196 0.865 0.531
Cl 0.076 0.729 0.197
Cl 0.755 0.887 0.736
Be has 4 Cl at 1.90–2.10 Å; Si has 4 Cl at 2.00–2.04 Å; Se has 3 Cl at 2.11–2.14 Å.
Volume 23.99 Å³/atom. Energy +4.0 meV/atom.
By those neighbours, the Be polyhedra share corners and edges with one another and form sheets; no two Si share an anion; no two Se share an anion. All the bonds between cations and anions together form isolated groups and sheets.

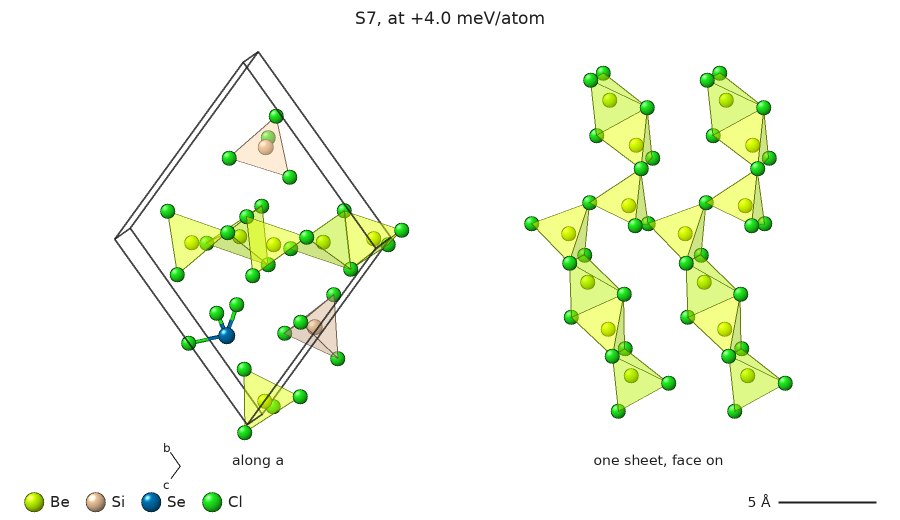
S7, at +4.0 meV/atom, seen along a (left) and as one sheet, face on (right), with its conventional cell outlined. Polyhedra are drawn round Be and Si.

S8, with 33 atoms in the cell that was calculated:
P1; a 6.130, b 11.851, c 12.126, α 102.6, β 102.6, γ 102.3
Be 0.694 0.946 0.944
Be 0.666 0.455 0.448
Be 0.005 0.618 0.615
Be 0.016 0.117 0.111
Be 0.342 0.287 0.280
Be 0.357 0.778 0.780
Si 0.214 0.125 0.626
Si 0.361 0.806 0.294
Se 0.020 0.467 0.001
Cl 0.038 0.964 0.006
Cl 0.778 0.469 0.622
Cl 0.895 0.605 0.945
Cl 0.674 0.100 0.048
Cl 0.273 0.470 0.883
Cl 0.222 0.134 0.794
Cl 0.776 0.313 0.876
Cl 0.579 0.926 0.770
Cl 0.347 0.624 0.666
Cl 0.122 0.136 0.285
Cl 0.003 0.966 0.523
Cl 0.016 0.772 0.730
Cl 0.532 0.140 0.601
Cl 0.437 0.799 0.462
Cl 0.099 0.261 0.583
Cl 0.883 0.607 0.444
Cl 0.681 0.300 0.344
Cl 0.486 0.793 0.953
Cl 0.440 0.665 0.197
Cl 0.324 0.441 0.383
Cl 0.555 0.959 0.279
Cl 0.794 0.462 0.134
Cl 0.023 0.795 0.236
Cl 0.237 0.267 0.103
Be has 4 Cl at 2.01–2.04 Å; Si has 4 Cl at 2.01–2.03 Å; Se has 4 Cl at 2.12–2.35 Å.
Volume 24.47 Å³/atom. Energy +4.6 meV/atom.
By those neighbours, the Be polyhedra share edges with one another and form chains; no two Si share an anion; no two Se share an anion. All the bonds between cations and anions together form isolated groups and chains.

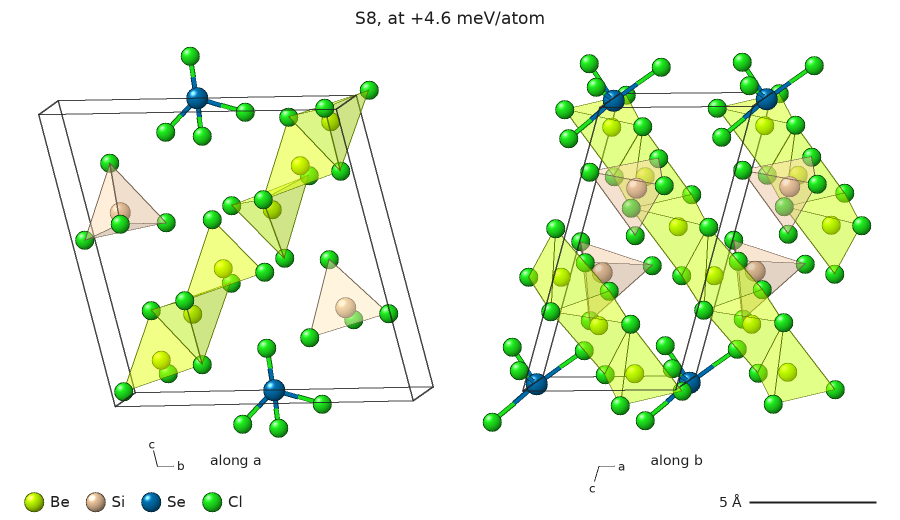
S8, at +4.6 meV/atom, seen along a (left) and along b (right), with its conventional cell outlined. Polyhedra are drawn round Be and Si.

S9, with 33 atoms in the cell that was calculated:
P1; a 9.212, b 9.252, c 12.140, α 103.8, β 100.2, γ 113.5
Be 0.897 0.943 0.429
Be 0.640 0.686 0.430
Be 0.250 0.656 0.387
Be 0.891 0.288 0.385
Be 0.541 0.301 0.433
Be 0.283 0.046 0.432
Si 0.855 0.061 0.935
Si 0.583 0.493 0.993
Se 0.112 0.687 0.701
Cl 0.024 0.033 0.046
Cl 0.709 0.121 0.022
Cl 0.711 0.845 0.798
Cl 0.747 0.931 0.532
Cl 0.495 0.395 0.813
Cl 0.298 0.209 0.343
Cl 0.417 0.605 0.314
Cl 0.133 0.042 0.535
Cl 0.451 0.321 0.059
Cl 0.556 0.700 0.050
Cl 0.826 0.553 0.044
Cl 0.331 0.749 0.561
Cl 0.974 0.244 0.872
Cl 0.212 0.820 0.311
Cl 0.658 0.261 0.314
Cl 0.872 0.054 0.309
Cl 0.962 0.354 0.559
Cl 0.939 0.613 0.799
Cl 0.288 0.629 0.793
Cl 0.522 0.159 0.538
Cl 0.232 0.951 0.803
Cl 0.806 0.693 0.340
Cl 0.640 0.546 0.536
Cl 0.033 0.437 0.306
Be has 4 Cl at 1.95–2.07 Å; Si has 4 Cl at 2.01–2.02 Å; Se has 3 Cl at 2.12–2.16 Å.
Volume 26.58 Å³/atom. Energy +4.8 meV/atom.
By those neighbours, the Be polyhedra share corners and edges with one another and form sheets; no two Si share an anion; no two Se share an anion. All the bonds between cations and anions together form isolated groups and sheets.

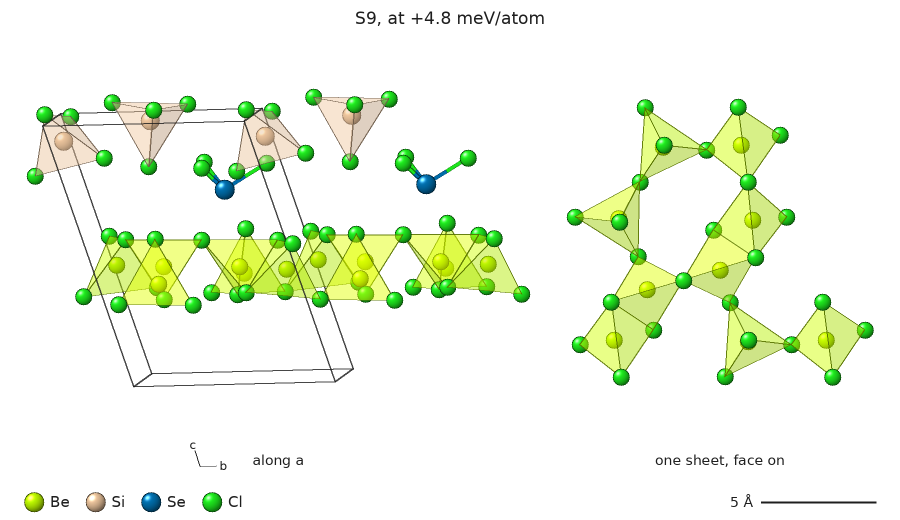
S9, at +4.8 meV/atom, seen along a (left) and as one sheet, face on (right), with its conventional cell outlined. Polyhedra are drawn round Be and Si.

S10, with 33 atoms in the cell that was calculated:
P1; a 6.133, b 9.696, c 14.119, α 76.5, β 86.0, γ 82.7
Be 0.445 0.501 0.886
Be 0.277 0.496 0.721
Be 0.111 0.491 0.554
Be 0.953 0.492 0.386
Be 0.791 0.498 0.218
Be 0.618 0.503 0.051
Si 0.920 0.002 0.040
Si 0.449 0.990 0.368
Se 0.468 0.033 0.676
Cl 0.572 0.658 0.928
Cl 0.487 0.346 0.009
Cl 0.130 0.541 0.844
Cl 0.591 0.452 0.763
Cl 0.177 0.911 0.753
Cl 0.991 0.059 0.161
Cl 0.666 0.838 0.668
Cl 0.977 0.161 0.923
Cl 0.225 0.651 0.599
Cl 0.153 0.335 0.678
Cl 0.800 0.540 0.508
Cl 0.264 0.440 0.433
Cl 0.356 0.822 0.326
Cl 0.737 0.169 0.590
Cl 0.245 0.029 0.480
Cl 0.565 0.060 0.811
Cl 0.914 0.652 0.266
Cl 0.835 0.337 0.337
Cl 0.476 0.551 0.175
Cl 0.933 0.454 0.093
Cl 0.602 0.964 0.051
Cl 0.422 0.165 0.258
Cl 0.109 0.823 0.024
Cl 0.761 0.943 0.410
Be has 4 Cl at 2.02–2.04 Å; Si has 4 Cl at 2.00–2.03 Å; Se has 4 Cl at 2.12–2.34 Å.
Volume 24.52 Å³/atom. Energy +4.9 meV/atom.
By those neighbours, the Be polyhedra share edges with one another and form chains; no two Si share an anion; no two Se share an anion. All the bonds between cations and anions together form isolated groups and chains.

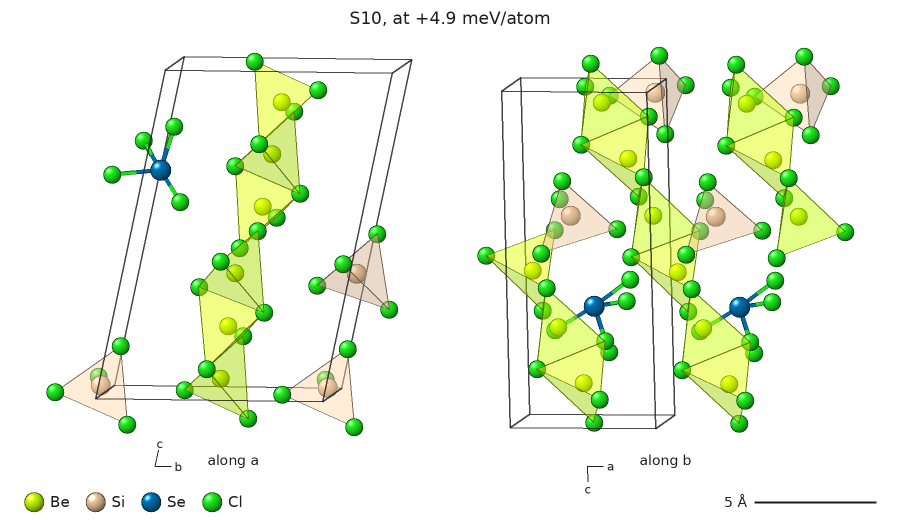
S10, at +4.9 meV/atom, seen along a (left) and along b (right), with its conventional cell outlined. Polyhedra are drawn round Be and Si.

S11, with 33 atoms in the cell that was calculated:
P1; a 9.303, b 9.410, c 11.129, α 87.4, β 87.6, γ 64.6
Be 0.555 0.514 0.427
Be 0.296 0.772 0.425
Be 0.281 0.136 0.381
Be 0.924 0.508 0.376
Be 0.909 0.868 0.398
Be 0.649 0.129 0.402
Si 0.643 0.909 0.893
Si 0.309 0.586 0.984
Se 0.989 0.261 0.687
Cl 0.637 0.875 0.072
Cl 0.595 0.136 0.853
Cl 0.861 0.769 0.826
Cl 0.477 0.692 0.544
Cl 0.479 0.859 0.817
Cl 0.352 0.570 0.338
Cl 0.713 0.533 0.307
Cl 0.631 0.302 0.515
Cl 0.535 0.512 0.034
Cl 0.175 0.804 0.043
Cl 0.221 0.437 0.052
Cl 0.284 0.120 0.556
Cl 0.303 0.589 0.802
Cl 0.076 0.298 0.307
Cl 0.459 0.186 0.301
Cl 0.309 0.931 0.304
Cl 0.926 0.529 0.550
Cl 0.766 0.396 0.778
Cl 0.038 0.042 0.784
Cl 0.706 0.927 0.500
Cl 0.128 0.334 0.793
Cl 0.847 0.068 0.294
Cl 0.084 0.841 0.513
Cl 0.963 0.687 0.290
Be has 4 Cl at 1.95–2.06 Å; Si has 4 Cl at 2.01–2.02 Å; Se has 3 Cl at 2.12–2.15 Å.
Volume 26.63 Å³/atom. Energy +5.0 meV/atom.
By those neighbours, the Be polyhedra share corners and edges with one another and form sheets; no two Si share an anion; no two Se share an anion. All the bonds between cations and anions together form isolated groups and sheets.

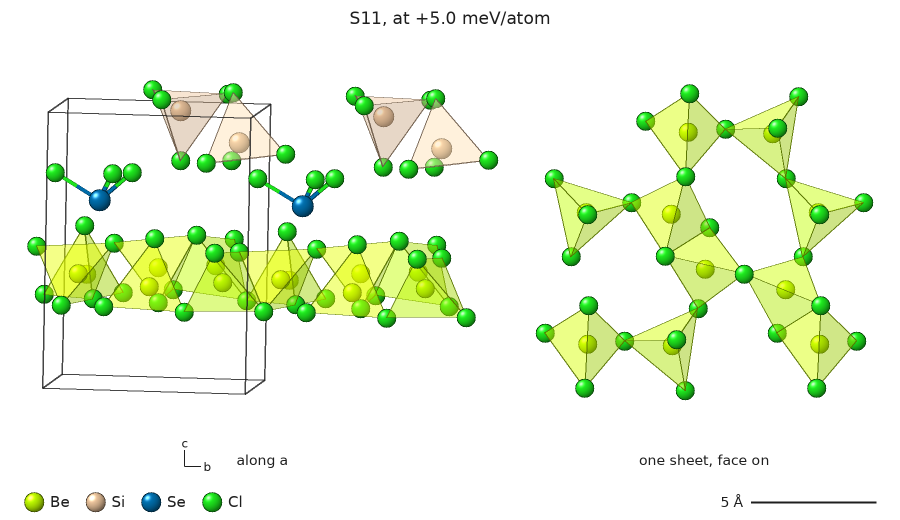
S11, at +5.0 meV/atom, seen along a (left) and as one sheet, face on (right), with its conventional cell outlined. Polyhedra are drawn round Be and Si.

S12, with 33 atoms in the cell that was calculated:
P1; a 6.149, b 11.887, c 12.185, α 71.7, β 79.2, γ 80.9
Be 0.196 0.936 0.063
Be 0.704 0.434 0.561
Be 0.527 0.607 0.402
Be 0.044 0.099 0.891
Be 0.881 0.264 0.722
Be 0.355 0.774 0.236
Si 0.515 0.133 0.369
Si 0.880 0.773 0.720
Se 0.129 0.504 0.999
Cl 0.921 0.946 0.992
Cl 0.742 0.464 0.387
Cl 0.977 0.350 0.110
Cl 0.322 0.088 0.961
Cl 0.917 0.624 0.108
Cl 0.555 0.137 0.200
Cl 0.412 0.487 0.083
Cl 0.137 0.921 0.236
Cl 0.242 0.619 0.338
Cl 0.097 0.118 0.717
Cl 0.380 0.984 0.472
Cl 0.630 0.767 0.307
Cl 0.311 0.277 0.391
Cl 0.936 0.781 0.550
Cl 0.815 0.134 0.412
Cl 0.490 0.578 0.576
Cl 0.600 0.274 0.655
Cl 0.412 0.791 0.063
Cl 0.744 0.621 0.814
Cl 0.993 0.421 0.623
Cl 0.670 0.913 0.745
Cl 0.324 0.403 0.870
Cl 0.171 0.771 0.775
Cl 0.831 0.245 0.895
Be has 4 Cl at 2.01–2.03 Å; Si has 4 Cl at 2.01–2.02 Å; Se has 4 Cl at 2.13–2.33 Å.
Volume 25.03 Å³/atom. Energy +5.0 meV/atom.
By those neighbours, the Be polyhedra share edges with one another and form chains; no two Si share an anion; no two Se share an anion. All the bonds between cations and anions together form isolated groups and chains.

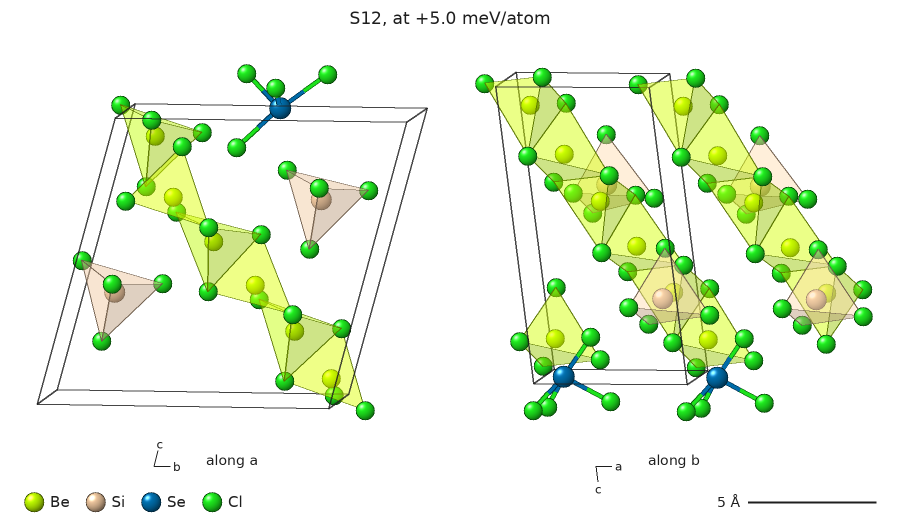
S12, at +5.0 meV/atom, seen along a (left) and along b (right), with its conventional cell outlined. Polyhedra are drawn round Be and Si.

S13, with 33 atoms in the cell that was calculated:
P1; a 6.264, b 9.618, c 14.988, α 101.7, β 99.4, γ 99.6
Be 0.711 0.359 0.097
Be 0.728 0.478 0.267
Be 0.862 0.501 0.442
Be 0.108 0.522 0.604
Be 0.347 0.527 0.766
Be 0.588 0.557 0.934
Si 0.149 0.997 0.301
Si 0.644 0.027 0.617
Se 0.931 0.980 0.995
Cl 0.672 0.733 0.034
Cl 0.700 0.383 0.966
Cl 0.969 0.496 0.193
Cl 0.465 0.425 0.161
Cl 0.280 0.835 0.338
Cl 0.126 0.171 0.974
Cl 0.818 0.939 0.267
Cl 0.700 0.152 0.095
Cl 0.743 0.645 0.376
Cl 0.761 0.321 0.339
Cl 0.198 0.558 0.487
Cl 0.774 0.481 0.563
Cl 0.760 0.853 0.644
Cl 0.241 0.176 0.406
Cl 0.756 0.078 0.507
Cl 0.269 0.042 0.190
Cl 0.226 0.688 0.718
Cl 0.231 0.363 0.651
Cl 0.676 0.572 0.809
Cl 0.249 0.495 0.883
Cl 0.133 0.837 0.940
Cl 0.750 0.195 0.729
Cl 0.677 0.945 0.875
Cl 0.311 0.978 0.591
Be has 4 Cl at 1.94–2.08 Å; Si has 4 Cl at 2.01–2.03 Å; Se has 3 Cl at 2.12–2.15 Å.
Volume 25.87 Å³/atom. Energy +5.0 meV/atom.
By those neighbours, the Be polyhedra share corners and edges with one another and form chains; no two Si share an anion; no two Se share an anion. All the bonds between cations and anions together form isolated groups and chains.

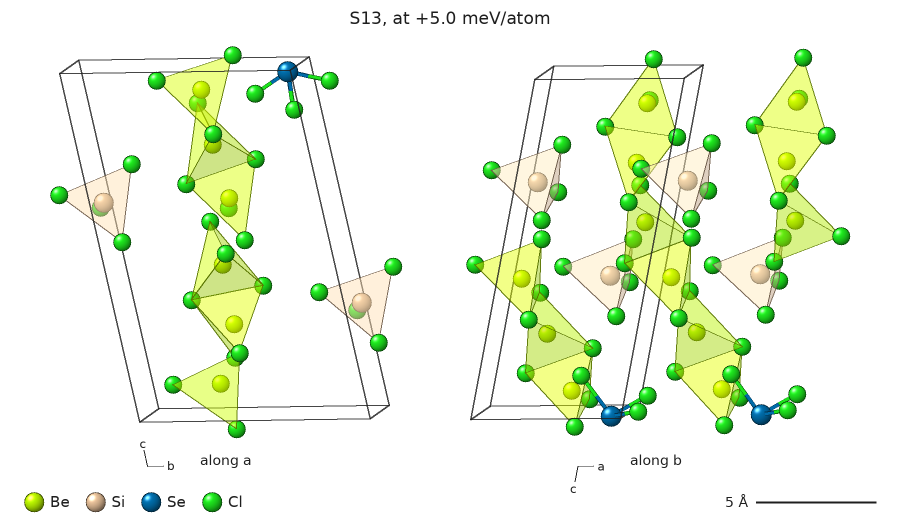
S13, at +5.0 meV/atom, seen along a (left) and along b (right), with its conventional cell outlined. Polyhedra are drawn round Be and Si.

S14, with 33 atoms in the cell that was calculated:
P1; a 6.245, b 9.693, c 14.098, α 81.6, β 86.8, γ 80.4
Be 0.445 0.538 0.876
Be 0.269 0.676 0.725
Be 0.092 0.481 0.559
Be 0.947 0.489 0.383
Be 0.789 0.481 0.214
Be 0.625 0.500 0.044
Si 0.896 0.998 0.037
Si 0.429 0.991 0.356
Se 0.482 0.076 0.654
Cl 0.560 0.675 0.950
Cl 0.521 0.361 0.970
Cl 0.128 0.575 0.844
Cl 0.576 0.560 0.742
Cl 0.232 0.877 0.745
Cl 0.947 0.073 0.158
Cl 0.725 0.897 0.643
Cl 0.004 0.122 0.924
Cl 0.158 0.667 0.595
Cl 0.126 0.320 0.659
Cl 0.781 0.535 0.503
Cl 0.252 0.448 0.429
Cl 0.336 0.828 0.306
Cl 0.658 0.224 0.569
Cl 0.235 0.034 0.472
Cl 0.553 0.117 0.791
Cl 0.892 0.640 0.268
Cl 0.851 0.327 0.327
Cl 0.476 0.519 0.175
Cl 0.936 0.444 0.087
Cl 0.574 0.996 0.030
Cl 0.396 0.164 0.257
Cl 0.056 0.800 0.039
Cl 0.740 0.942 0.395
Be has 4 Cl at 1.94–2.09 Å; Si has 4 Cl at 2.00–2.04 Å; Se has 3 Cl at 2.12–2.14 Å.
Volume 25.21 Å³/atom. Energy +5.2 meV/atom.
By those neighbours, the Be polyhedra share corners and edges with one another and form chains; no two Si share an anion; no two Se share an anion. All the bonds between cations and anions together form isolated groups and chains.

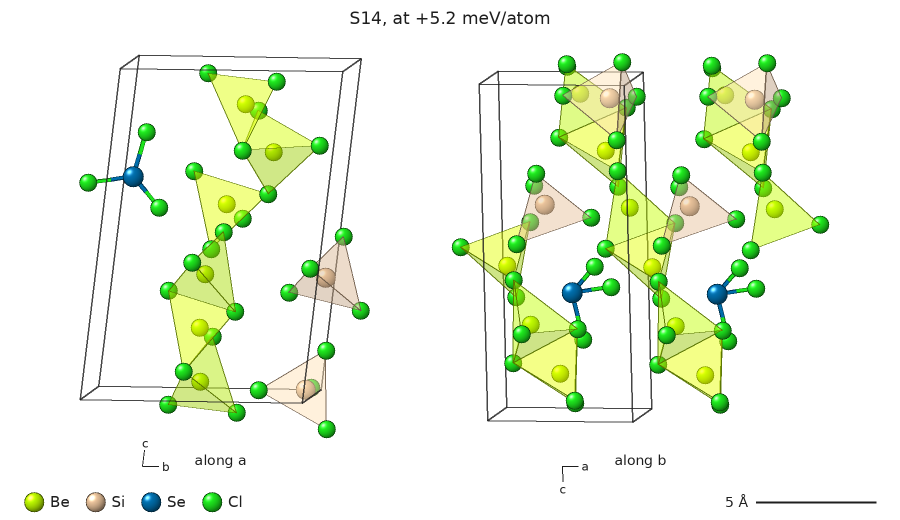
S14, at +5.2 meV/atom, seen along a (left) and along b (right), with its conventional cell outlined. Polyhedra are drawn round Be and Si.

S15, with 33 atoms in the cell that was calculated:
P1; a 6.288, b 9.733, c 14.907, α 101.2, β 101.9, γ 97.6
Be 0.705 0.356 0.090
Be 0.701 0.473 0.257
Be 0.814 0.497 0.435
Be 0.055 0.518 0.602
Be 0.311 0.524 0.766
Be 0.582 0.558 0.932
Si 0.139 0.997 0.304
Si 0.775 0.034 0.634
Se 0.913 0.974 0.990
Cl 0.663 0.733 0.029
Cl 0.722 0.392 0.963
Cl 0.958 0.481 0.196
Cl 0.451 0.428 0.142
Cl 0.263 0.835 0.349
Cl 0.105 0.160 0.971
Cl 0.808 0.947 0.265
Cl 0.678 0.150 0.085
Cl 0.703 0.639 0.363
Cl 0.717 0.319 0.333
Cl 0.149 0.550 0.486
Cl 0.723 0.481 0.554
Cl 0.570 0.849 0.618
Cl 0.235 0.175 0.407
Cl 0.784 0.069 0.506
Cl 0.260 0.031 0.193
Cl 0.168 0.679 0.717
Cl 0.187 0.362 0.652
Cl 0.642 0.573 0.802
Cl 0.242 0.491 0.886
Cl 0.116 0.830 0.940
Cl 0.080 0.022 0.705
Cl 0.659 0.941 0.865
Cl 0.666 0.194 0.709
Be has 4 Cl at 1.95–2.08 Å; Si has 4 Cl at 2.01–2.03 Å; Se has 3 Cl at 2.13–2.15 Å.
Volume 26.11 Å³/atom. Energy +5.2 meV/atom.
By those neighbours, the Be polyhedra share corners and edges with one another and form chains; no two Si share an anion; no two Se share an anion. All the bonds between cations and anions together form isolated groups and chains.

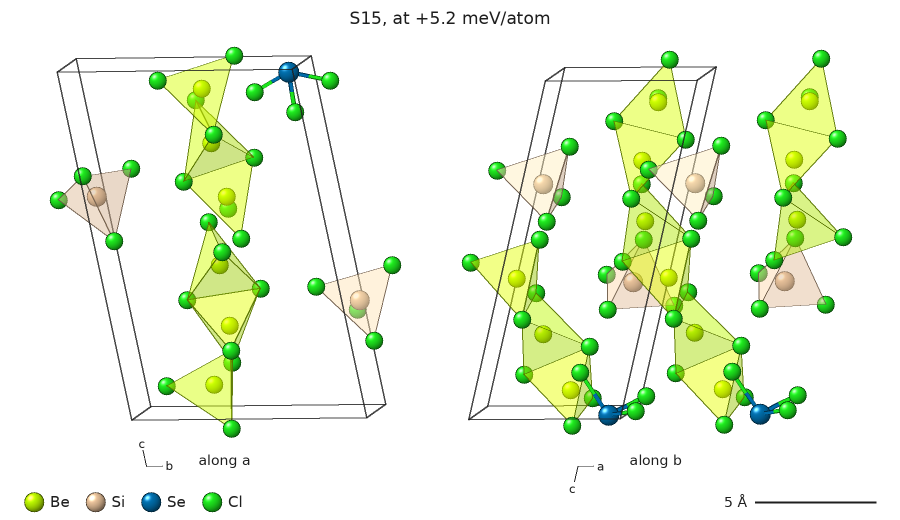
S15, at +5.2 meV/atom, seen along a (left) and along b (right), with its conventional cell outlined. Polyhedra are drawn round Be and Si.

S16, with 33 atoms in the cell that was calculated:
P1; a 5.991, b 11.872, c 12.095, α 102.6, β 101.9, γ 100.7
Be 0.339 0.058 0.036
Be 0.275 0.569 0.549
Be 0.954 0.397 0.383
Be 0.773 0.013 0.880
Be 0.616 0.721 0.726
Be 0.645 0.228 0.214
Si 0.058 0.030 0.515
Si 0.510 0.707 0.179
Se 0.601 0.338 0.861
Cl 0.999 0.993 0.024
Cl 0.154 0.390 0.536
Cl 0.303 0.110 0.669
Cl 0.433 0.974 0.898
Cl 0.173 0.076 0.383
Cl 0.887 0.175 0.864
Cl 0.761 0.083 0.523
Cl 0.432 0.241 0.064
Cl 0.606 0.332 0.362
Cl 0.768 0.678 0.859
Cl 0.865 0.456 0.004
Cl 0.991 0.291 0.234
Cl 0.339 0.438 0.857
Cl 0.442 0.535 0.184
Cl 0.730 0.378 0.721
Cl 0.060 0.571 0.394
Cl 0.248 0.680 0.692
Cl 0.543 0.052 0.192
Cl 0.440 0.805 0.320
Cl 0.619 0.616 0.563
Cl 0.302 0.721 0.033
Cl 0.015 0.855 0.494
Cl 0.849 0.761 0.181
Cl 0.749 0.894 0.728
Be has 4 Cl at 1.90–2.11 Å; Si has 4 Cl at 2.00–2.03 Å; Se has 3 Cl at 2.11–2.14 Å.
Volume 24.16 Å³/atom. Energy +5.2 meV/atom.
By those neighbours, the Be polyhedra share corners and edges with one another and form sheets; no two Si share an anion; no two Se share an anion. All the bonds between cations and anions together form isolated groups and sheets.

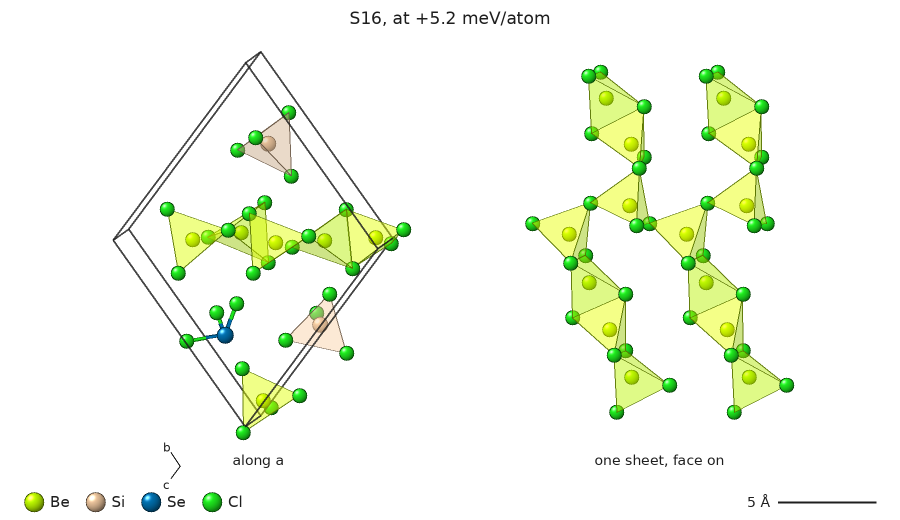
S16, at +5.2 meV/atom, seen along a (left) and as one sheet, face on (right), with its conventional cell outlined. Polyhedra are drawn round Be and Si.

S17, with 33 atoms in the cell that was calculated:
P1; a 9.290, b 9.356, c 11.180, α 90.3, β 93.5, γ 114.9
Be 0.544 0.480 0.576
Be 0.286 0.222 0.577
Be 0.277 0.861 0.626
Be 0.917 0.493 0.629
Be 0.901 0.126 0.601
Be 0.641 0.867 0.601
Si 0.650 0.069 0.082
Si 0.282 0.379 0.022
Se 0.974 0.722 0.317
Cl 0.681 0.175 0.924
Cl 0.632 0.849 0.057
Cl 0.837 0.193 0.198
Cl 0.462 0.290 0.462
Cl 0.450 0.058 0.150
Cl 0.345 0.432 0.662
Cl 0.711 0.479 0.698
Cl 0.610 0.683 0.487
Cl 0.500 0.430 0.968
Cl 0.127 0.163 0.959
Cl 0.210 0.542 0.960
Cl 0.272 0.861 0.452
Cl 0.292 0.384 0.203
Cl 0.080 0.703 0.702
Cl 0.462 0.822 0.707
Cl 0.304 0.074 0.700
Cl 0.902 0.462 0.455
Cl 0.746 0.591 0.223
Cl 0.035 0.933 0.216
Cl 0.692 0.060 0.503
Cl 0.100 0.625 0.217
Cl 0.849 0.934 0.704
Cl 0.070 0.145 0.487
Cl 0.959 0.317 0.709
Be has 4 Cl at 1.95–2.06 Å; Si has 4 Cl at 2.01–2.02 Å; Se has 3 Cl at 2.12–2.16 Å.
Volume 26.64 Å³/atom. Energy +5.4 meV/atom.
By those neighbours, the Be polyhedra share corners and edges with one another and form sheets; no two Si share an anion; no two Se share an anion. All the bonds between cations and anions together form isolated groups and sheets.

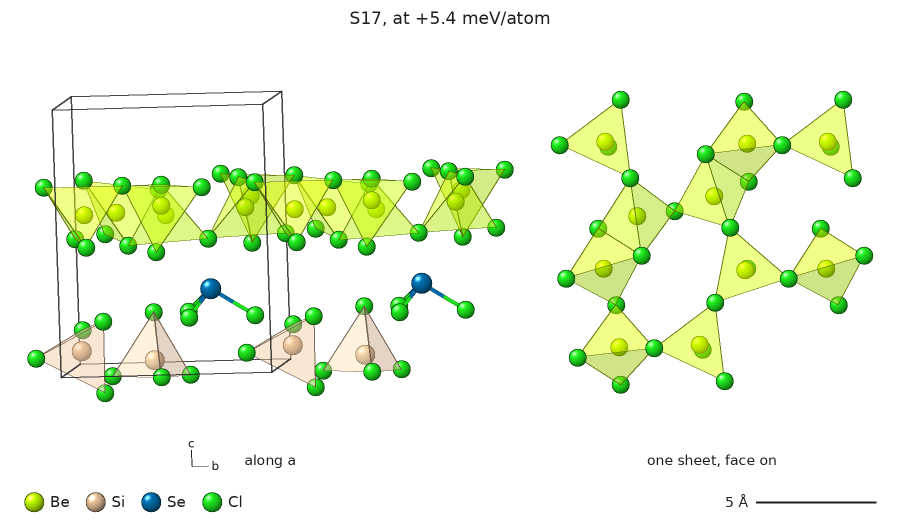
S17, at +5.4 meV/atom, seen along a (left) and as one sheet, face on (right), with its conventional cell outlined. Polyhedra are drawn round Be and Si.

S18, with 33 atoms in the cell that was calculated:
P1; a 9.251, b 9.256, c 11.287, α 86.8, β 86.8, γ 66.3
Be 0.502 0.555 0.414
Be 0.245 0.811 0.414
Be 0.239 0.182 0.366
Be 0.873 0.550 0.365
Be 0.861 0.913 0.402
Be 0.603 0.171 0.402
Si 0.647 0.980 0.921
Si 0.289 0.604 0.969
Se 0.963 0.280 0.673
Cl 0.527 0.894 0.037
Cl 0.755 0.088 0.011
Cl 0.810 0.803 0.828
Cl 0.431 0.740 0.522
Cl 0.498 0.137 0.806
Cl 0.300 0.610 0.326
Cl 0.672 0.552 0.294
Cl 0.556 0.352 0.512
Cl 0.512 0.512 0.025
Cl 0.170 0.822 0.030
Cl 0.179 0.464 0.028
Cl 0.247 0.168 0.539
Cl 0.295 0.616 0.790
Cl 0.046 0.356 0.293
Cl 0.433 0.209 0.287
Cl 0.241 0.981 0.294
Cl 0.860 0.561 0.538
Cl 0.742 0.379 0.771
Cl 0.052 0.059 0.772
Cl 0.659 0.969 0.502
Cl 0.081 0.391 0.767
Cl 0.812 0.122 0.312
Cl 0.042 0.865 0.512
Cl 0.899 0.744 0.285
Be has 4 Cl at 1.95–2.06 Å; Si has 4 Cl at 2.01–2.02 Å; Se has 3 Cl at 2.12–2.15 Å.
Volume 26.75 Å³/atom. Energy +5.5 meV/atom.
By those neighbours, the Be polyhedra share corners and edges with one another and form sheets; no two Si share an anion; no two Se share an anion. All the bonds between cations and anions together form isolated groups and sheets.

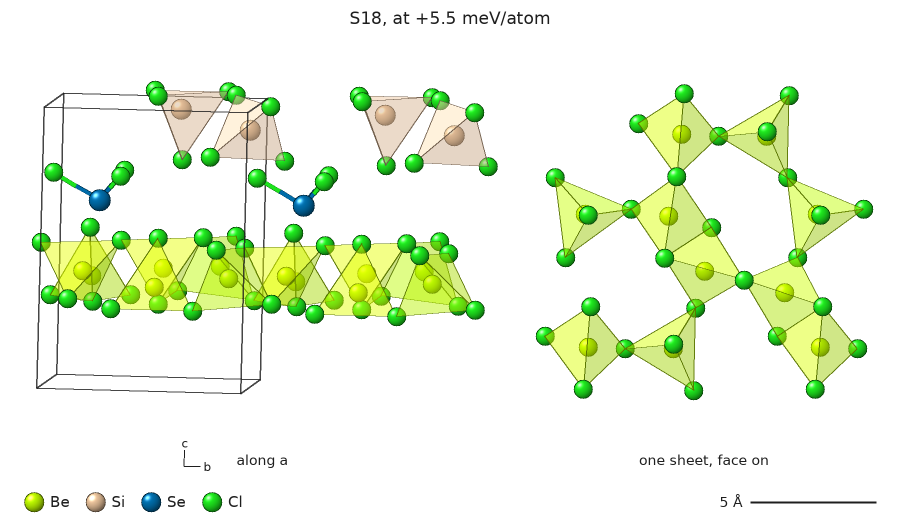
S18, at +5.5 meV/atom, seen along a (left) and as one sheet, face on (right), with its conventional cell outlined. Polyhedra are drawn round Be and Si.

S19, with 33 atoms in the cell that was calculated:
P1; a 9.246, b 9.258, c 11.306, α 87.7, β 86.8, γ 66.2
Be 0.449 0.505 0.582
Be 0.192 0.761 0.582
Be 0.820 0.768 0.632
Be 0.455 0.135 0.629
Be 0.090 0.146 0.593
Be 0.832 0.404 0.594
Si 0.071 0.310 0.081
Si 0.411 0.701 0.027
Se 0.737 0.026 0.322
Cl 0.219 0.371 0.974
Cl 0.962 0.209 0.984
Cl 0.195 0.156 0.206
Cl 0.264 0.574 0.474
Cl 0.908 0.503 0.160
Cl 0.392 0.708 0.670
Cl 0.452 0.337 0.701
Cl 0.652 0.450 0.484
Cl 0.550 0.488 0.963
Cl 0.189 0.770 0.974
Cl 0.497 0.860 0.968
Cl 0.833 0.752 0.459
Cl 0.409 0.688 0.206
Cl 0.645 0.962 0.705
Cl 0.794 0.575 0.711
Cl 0.020 0.768 0.702
Cl 0.451 0.145 0.457
Cl 0.654 0.246 0.222
Cl 0.960 0.920 0.225
Cl 0.035 0.346 0.494
Cl 0.617 0.917 0.229
Cl 0.880 0.197 0.684
Cl 0.137 0.962 0.484
Cl 0.260 0.110 0.708
Be has 4 Cl at 1.95–2.06 Å; Si has 4 Cl at 2.01–2.02 Å; Se has 3 Cl at 2.12–2.15 Å.
Volume 26.78 Å³/atom. Energy +5.6 meV/atom.

S20, with 33 atoms in the cell that was calculated:
P1; a 9.249, b 9.269, c 10.966, α 79.3, β 86.1, γ 67.5
Be 0.309 0.058 0.956
Be 0.054 0.318 0.953
Be 0.686 0.326 0.989
Be 0.322 0.682 0.996
Be 0.951 0.702 0.948
Be 0.697 0.957 0.950
Si 0.728 0.862 0.427
Si 0.178 0.225 0.449
Se 0.457 0.563 0.632
Cl 0.329 0.862 0.079
Cl 0.124 0.650 0.070
Cl 0.504 0.484 0.073
Cl 0.599 0.451 0.487
Cl 0.102 0.109 0.346
Cl 0.935 0.750 0.350
Cl 0.310 0.741 0.815
Cl 0.282 0.358 0.342
Cl 0.675 0.109 0.065
Cl 0.502 0.022 0.847
Cl 0.887 0.918 0.838
Cl 0.553 0.868 0.324
Cl 0.352 0.396 0.693
Cl 0.996 0.364 0.539
Cl 0.115 0.146 0.848
Cl 0.751 0.735 0.048
Cl 0.999 0.533 0.842
Cl 0.882 0.318 0.074
Cl 0.261 0.245 0.044
Cl 0.334 0.066 0.576
Cl 0.716 0.744 0.601
Cl 0.271 0.730 0.513
Cl 0.700 0.365 0.808
Cl 0.708 0.083 0.439
Be has 4 Cl at 1.95–2.07 Å; Si has 4 Cl at 2.01–2.03 Å; Se has 3 Cl at 2.11–2.15 Å.
Volume 25.86 Å³/atom. Energy +5.6 meV/atom.

S21, with 33 atoms in the cell that was calculated:
P1; a 9.333, b 9.335, c 11.943, α 110.4, β 97.0, γ 113.3
Be 0.880 0.912 0.417
Be 0.620 0.653 0.417
Be 0.246 0.627 0.393
Be 0.882 0.263 0.393
Be 0.527 0.276 0.432
Be 0.272 0.021 0.433
Si 0.910 0.124 0.922
Si 0.523 0.559 0.968
Se 0.182 0.685 0.751
Cl 0.055 0.112 0.054
Cl 0.822 0.287 0.002
Cl 0.722 0.886 0.814
Cl 0.724 0.912 0.520
Cl 0.410 0.492 0.788
Cl 0.288 0.162 0.334
Cl 0.393 0.544 0.303
Cl 0.112 0.023 0.531
Cl 0.446 0.346 0.998
Cl 0.469 0.732 0.083
Cl 0.766 0.662 0.997
Cl 0.342 0.749 0.575
Cl 0.040 0.207 0.815
Cl 0.216 0.781 0.311
Cl 0.647 0.211 0.311
Cl 0.876 0.026 0.303
Cl 0.943 0.348 0.575
Cl 0.073 0.620 0.886
Cl 0.382 0.930 0.885
Cl 0.505 0.161 0.550
Cl 0.030 0.780 0.694
Cl 0.781 0.651 0.315
Cl 0.624 0.535 0.531
Cl 0.019 0.419 0.322
Be has 4 Cl at 1.95–2.07 Å; Si has 4 Cl at 2.01–2.03 Å; Se has 3 Cl at 2.11–2.14 Å.
Volume 25.86 Å³/atom. Energy +5.7 meV/atom.

S22, with 33 atoms in the cell that was calculated:
P1; a 6.068, b 10.019, c 14.515, α 72.0, β 83.6, γ 84.8
Be 0.310 0.400 0.892
Be 0.805 0.473 0.747
Be 0.676 0.485 0.576
Be 0.540 0.500 0.406
Be 0.403 0.517 0.236
Be 0.284 0.588 0.057
Si 0.072 0.970 0.700
Si 0.779 0.008 0.357
Se 0.056 0.007 0.007
Cl 0.335 0.778 0.971
Cl 0.126 0.476 0.993
Cl 0.599 0.508 0.856
Cl 0.132 0.443 0.772
Cl 0.775 0.910 0.769
Cl 0.863 0.188 0.024
Cl 0.272 0.800 0.697
Cl 0.394 0.197 0.939
Cl 0.782 0.637 0.621
Cl 0.703 0.321 0.698
Cl 0.369 0.531 0.526
Cl 0.845 0.452 0.455
Cl 0.586 0.026 0.249
Cl 0.039 0.095 0.563
Cl 0.580 0.996 0.479
Cl 0.211 0.084 0.769
Cl 0.528 0.664 0.283
Cl 0.416 0.354 0.359
Cl 0.101 0.577 0.188
Cl 0.571 0.486 0.116
Cl 0.784 0.874 0.036
Cl 0.966 0.175 0.317
Cl 0.182 0.941 0.145
Cl 0.980 0.831 0.379
Be has 4 Cl at 1.96–2.08 Å; Si has 4 Cl at 2.01–2.02 Å; Se has 3 Cl at 2.12–2.14 Å.
Volume 25.23 Å³/atom. Energy +5.8 meV/atom.

S23, with 33 atoms in the cell that was calculated:
P1; a 9.253, b 9.259, c 11.650, α 73.2, β 73.3, γ 67.2
Be 0.352 0.137 0.956
Be 0.096 0.392 0.957
Be 0.715 0.391 0.993
Be 0.350 0.756 0.993
Be 0.996 0.779 0.951
Be 0.738 0.037 0.951
Si 0.048 0.073 0.453
Si 0.460 0.496 0.414
Se 0.654 0.699 0.645
Cl 0.358 0.926 0.070
Cl 0.127 0.735 0.075
Cl 0.505 0.545 0.067
Cl 0.858 0.592 0.515
Cl 0.590 0.639 0.320
Cl 0.156 0.868 0.560
Cl 0.377 0.814 0.815
Cl 0.568 0.279 0.369
Cl 0.695 0.167 0.075
Cl 0.568 0.131 0.848
Cl 0.958 0.999 0.842
Cl 0.993 0.024 0.317
Cl 0.545 0.903 0.516
Cl 0.443 0.474 0.595
Cl 0.184 0.226 0.851
Cl 0.766 0.806 0.038
Cl 0.088 0.609 0.848
Cl 0.886 0.397 0.071
Cl 0.270 0.310 0.057
Cl 0.241 0.590 0.374
Cl 0.847 0.197 0.555
Cl 0.766 0.811 0.710
Cl 0.772 0.419 0.815
Cl 0.196 0.204 0.384
Be has 4 Cl at 1.96–2.07 Å; Si has 4 Cl at 2.01–2.03 Å; Se has 3 Cl at 2.11–2.15 Å.
Volume 26.16 Å³/atom. Energy +5.8 meV/atom.

S24, with 33 atoms in the cell that was calculated:
P1; a 9.192, b 9.227, c 11.556, α 78.5, β 84.8, γ 66.9
Be 0.460 0.451 0.586
Be 0.203 0.706 0.587
Be 0.833 0.705 0.632
Be 0.474 0.072 0.628
Be 0.101 0.092 0.587
Be 0.844 0.348 0.589
Si 0.105 0.342 0.072
Si 0.401 0.760 0.030
Se 0.752 0.026 0.319
Cl 0.279 0.389 0.974
Cl 0.997 0.254 0.977
Cl 0.198 0.180 0.217
Cl 0.267 0.537 0.483
Cl 0.947 0.545 0.121
Cl 0.407 0.636 0.674
Cl 0.480 0.254 0.705
Cl 0.655 0.422 0.483
Cl 0.569 0.575 0.967
Cl 0.187 0.805 0.969
Cl 0.453 0.956 0.982
Cl 0.844 0.727 0.460
Cl 0.397 0.705 0.208
Cl 0.655 0.874 0.707
Cl 0.815 0.490 0.706
Cl 0.033 0.695 0.706
Cl 0.470 0.123 0.456
Cl 0.675 0.265 0.217
Cl 0.969 0.931 0.222
Cl 0.040 0.311 0.485
Cl 0.619 0.941 0.229
Cl 0.896 0.121 0.680
Cl 0.148 0.925 0.484
Cl 0.273 0.041 0.701
Be has 4 Cl at 1.95–2.06 Å; Si has 4 Cl at 2.01–2.02 Å; Se has 3 Cl at 2.12–2.16 Å.
Volume 26.76 Å³/atom. Energy +5.8 meV/atom.

S25, with 33 atoms in the cell that was calculated:
P1; a 9.233, b 9.250, c 11.669, α 73.2, β 73.2, γ 67.4
Be 0.345 0.134 0.959
Be 0.089 0.388 0.960
Be 0.707 0.387 0.997
Be 0.343 0.752 0.998
Be 0.988 0.775 0.955
Be 0.731 0.033 0.954
Si 0.052 0.055 0.454
Si 0.456 0.486 0.418
Se 0.645 0.696 0.649
Cl 0.348 0.924 0.074
Cl 0.119 0.730 0.080
Cl 0.498 0.543 0.072
Cl 0.847 0.589 0.518
Cl 0.234 0.567 0.384
Cl 0.152 0.851 0.566
Cl 0.369 0.811 0.820
Cl 0.574 0.273 0.370
Cl 0.685 0.164 0.078
Cl 0.562 0.125 0.850
Cl 0.952 0.995 0.846
Cl 0.988 0.004 0.324
Cl 0.535 0.900 0.521
Cl 0.572 0.642 0.325
Cl 0.177 0.222 0.854
Cl 0.757 0.802 0.042
Cl 0.080 0.606 0.852
Cl 0.879 0.391 0.075
Cl 0.264 0.308 0.057
Cl 0.443 0.461 0.599
Cl 0.857 0.191 0.554
Cl 0.760 0.807 0.713
Cl 0.764 0.416 0.819
Cl 0.211 0.174 0.379
Be has 4 Cl at 1.96–2.07 Å; Si has 4 Cl at 2.01–2.03 Å; Se has 3 Cl at 2.11–2.15 Å.
Volume 26.16 Å³/atom. Energy +5.8 meV/atom.

S26, with 33 atoms in the cell that was calculated:
P1; a 9.187, b 9.190, c 11.497, α 81.4, β 86.0, γ 67.0
Be 0.473 0.458 0.586
Be 0.215 0.714 0.586
Be 0.845 0.714 0.634
Be 0.485 0.081 0.631
Be 0.113 0.099 0.589
Be 0.856 0.354 0.591
Si 0.097 0.328 0.070
Si 0.405 0.738 0.031
Se 0.756 0.017 0.322
Cl 0.263 0.372 0.965
Cl 0.983 0.232 0.980
Cl 0.200 0.173 0.212
Cl 0.280 0.538 0.483
Cl 0.941 0.532 0.124
Cl 0.420 0.650 0.672
Cl 0.493 0.269 0.706
Cl 0.668 0.422 0.484
Cl 0.568 0.544 0.970
Cl 0.191 0.788 0.965
Cl 0.467 0.926 0.986
Cl 0.854 0.726 0.462
Cl 0.395 0.694 0.208
Cl 0.667 0.887 0.709
Cl 0.829 0.503 0.709
Cl 0.046 0.710 0.705
Cl 0.477 0.120 0.460
Cl 0.674 0.251 0.221
Cl 0.972 0.920 0.225
Cl 0.052 0.312 0.488
Cl 0.625 0.923 0.235
Cl 0.907 0.132 0.680
Cl 0.160 0.927 0.484
Cl 0.284 0.054 0.705
Be has 4 Cl at 1.95–2.06 Å; Si has 4 Cl at 2.01–2.02 Å; Se has 3 Cl at 2.12–2.16 Å.
Volume 26.77 Å³/atom. Energy +5.8 meV/atom.

S27, with 33 atoms in the cell that was calculated:
P1; a 5.917, b 11.766, c 12.146, α 104.5, β 103.1, γ 95.8
Be 0.333 0.046 0.036
Be 0.182 0.566 0.569
Be 0.893 0.392 0.393
Be 0.769 0.998 0.881
Be 0.770 0.705 0.727
Be 0.609 0.220 0.219
Si 0.263 0.033 0.529
Si 0.343 0.701 0.202
Se 0.546 0.330 0.868
Cl 0.001 0.980 0.026
Cl 0.097 0.385 0.547
Cl 0.179 0.136 0.670
Cl 0.430 0.960 0.895
Cl 0.065 0.055 0.381
Cl 0.848 0.162 0.868
Cl 0.603 0.082 0.540
Cl 0.391 0.230 0.066
Cl 0.551 0.322 0.366
Cl 0.727 0.671 0.866
Cl 0.803 0.444 0.015
Cl 0.949 0.288 0.243
Cl 0.278 0.439 0.865
Cl 0.350 0.528 0.196
Cl 0.674 0.368 0.730
Cl 0.968 0.567 0.411
Cl 0.524 0.607 0.571
Cl 0.541 0.044 0.193
Cl 0.583 0.802 0.348
Cl 0.105 0.666 0.708
Cl 0.419 0.731 0.058
Cl 0.194 0.864 0.534
Cl 0.020 0.737 0.206
Cl 0.787 0.882 0.729
Be has 4 Cl at 1.90–2.13 Å; Si has 4 Cl at 2.00–2.04 Å; Se has 3 Cl at 2.11–2.14 Å.
Volume 23.83 Å³/atom. Energy +5.9 meV/atom.

S28, with 33 atoms in the cell that was calculated:
P1; a 9.570, b 9.690, c 9.700, α 73.7, β 79.8, γ 75.2
Be 0.493 0.376 0.455
Be 0.507 0.878 0.948
Be 0.508 0.704 0.788
Be 0.494 0.214 0.285
Be 0.497 0.048 0.114
Be 0.498 0.538 0.625
Si 0.999 0.209 0.784
Si 0.999 0.567 0.142
Se 0.000 0.836 0.410
Cl 0.556 0.656 0.993
Cl 0.466 0.928 0.740
Cl 0.340 0.961 0.081
Cl 0.663 0.968 0.978
Cl 0.827 0.930 0.550
Cl 0.172 0.643 0.160
Cl 0.941 0.031 0.212
Cl 0.045 0.347 0.197
Cl 0.537 0.991 0.323
Cl 0.448 0.270 0.078
Cl 0.331 0.292 0.425
Cl 0.654 0.299 0.315
Cl 0.825 0.290 0.912
Cl 0.170 0.923 0.448
Cl 0.955 0.280 0.577
Cl 0.059 0.620 0.588
Cl 0.540 0.317 0.662
Cl 0.448 0.598 0.419
Cl 0.342 0.622 0.768
Cl 0.665 0.618 0.649
Cl 0.828 0.644 0.276
Cl 0.173 0.278 0.808
Cl 0.953 0.640 0.937
Cl 0.043 0.987 0.838
Be has 4 Cl at 2.01–2.03 Å; Si has 4 Cl at 2.00–2.03 Å; Se has 4 Cl at 2.14–2.32 Å.
Volume 25.12 Å³/atom. Energy +5.9 meV/atom.

S73, with 33 atoms in the cell that was calculated:
P1; a 6.362, b 9.722, c 15.011, α 103.8, β 100.3, γ 97.5
Be 0.672 0.360 0.090
Be 0.710 0.473 0.265
Be 0.836 0.481 0.439
Be 0.067 0.502 0.604
Be 0.309 0.526 0.769
Be 0.563 0.568 0.936
Si 0.149 0.990 0.279
Si 0.804 0.018 0.642
Se 0.891 0.992 0.993
Cl 0.653 0.749 0.034
Cl 0.679 0.395 0.964
Cl 0.944 0.470 0.190
Cl 0.452 0.450 0.160
Cl 0.315 0.083 0.412
Cl 0.069 0.184 0.977
Cl 0.833 0.932 0.277
Cl 0.617 0.151 0.077
Cl 0.746 0.638 0.380
Cl 0.720 0.309 0.329
Cl 0.165 0.519 0.486
Cl 0.741 0.463 0.557
Cl 0.612 0.827 0.624
Cl 0.177 0.135 0.203
Cl 0.854 0.034 0.517
Cl 0.270 0.818 0.221
Cl 0.175 0.676 0.716
Cl 0.193 0.352 0.658
Cl 0.635 0.572 0.807
Cl 0.228 0.510 0.890
Cl 0.111 0.854 0.947
Cl 0.090 0.029 0.730
Cl 0.653 0.942 0.865
Cl 0.658 0.178 0.699
Be has 4 Cl at 1.94–2.08 Å; Si has 4 Cl at 2.01–2.03 Å; Se has 3 Cl at 2.12–2.15 Å.
Volume 26.43 Å³/atom. Energy +7.3 meV/atom.
By those neighbours, the Be polyhedra share corners and edges with one another and form chains; no two Si share an anion; no two Se share an anion. All the bonds between cations and anions together form isolated groups and chains.

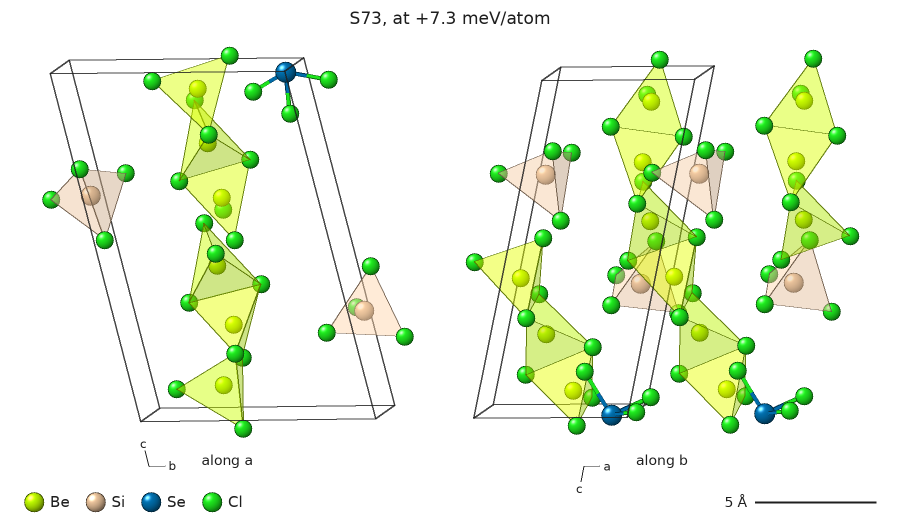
S73, at +7.3 meV/atom, seen along a (left) and along b (right), with its conventional cell outlined. Polyhedra are drawn round Be and Si.

S189, with 33 atoms in the cell that was calculated:
P1; a 6.134, b 9.775, c 14.888, α 102.9, β 94.8, γ 96.1
Be 0.696 0.475 0.165
Be 0.867 0.463 0.327
Be 0.318 0.472 0.836
Be 0.508 0.478 0.000
Be 0.006 0.448 0.495
Be 0.147 0.454 0.666
Si 0.026 0.973 0.912
Si 0.427 0.980 0.565
Se 0.046 0.926 0.191
Cl 0.341 0.614 0.757
Cl 0.613 0.415 0.874
Cl 0.317 0.785 0.214
Cl 0.760 0.052 0.154
Cl 0.261 0.117 0.250
Cl 0.485 0.327 0.072
Cl 0.987 0.417 0.204
Cl 0.580 0.531 0.289
Cl 0.131 0.949 0.785
Cl 0.097 0.979 0.561
Cl 0.276 0.952 0.003
Cl 0.931 0.167 0.949
Cl 0.520 0.001 0.443
Cl 0.109 0.316 0.749
Cl 0.220 0.543 0.962
Cl 0.725 0.626 0.091
Cl 0.904 0.892 0.311
Cl 0.822 0.302 0.392
Cl 0.513 0.797 0.591
Cl 0.580 0.140 0.667
Cl 0.773 0.823 0.908
Cl 0.066 0.604 0.427
Cl 0.279 0.381 0.547
Cl 0.864 0.509 0.613
Be has 4 Cl at 2.01–2.03 Å; Si has 4 Cl at 2.01–2.02 Å; Se has 4 Cl at 2.13–2.34 Å.
Volume 26.06 Å³/atom. Energy +11.2 meV/atom.
By those neighbours, the Be polyhedra share edges with one another and form chains; no two Si share an anion; no two Se share an anion. All the bonds between cations and anions together form isolated groups and chains.

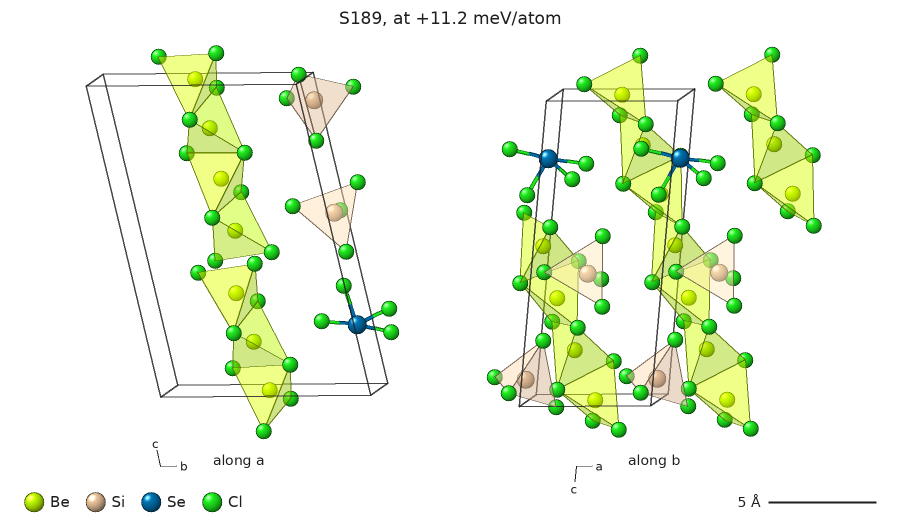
S189, at +11.2 meV/atom, seen along a (left) and along b (right), with its conventional cell outlined. Polyhedra are drawn round Be and Si.

The lowest state's formation energy from the elements is -1.308 eV per atom. It lies at +24.3 meV/atom against the lowest mixture of the competing phases that were tried. At 0 K in this potential, Be6Si2SeCl24 is unstable against decomposition into BeCl2, SeCl4 and SiCl4. In this potential, at 100 and 200 K Be6Si2SeCl24 is unstable, and would split into BeCl2, SeCl4 and SiCl4; at 300 and 450 K it is unstable, and would split into BeCl2, SeCl4 and SiCl4 gas; at 600 and 750 K it is unstable, and would split into BeCl2, Cl2 gas, Se2Cl2 gas and SiCl4 gas; at 900 K it is unstable, and would split into BeCl2 gas, Cl2 gas, Se2Cl2 gas and SiCl4 gas.
